# Inelastic neutron scattering: MnSnOF6, polymorph S3

The nominal charges in MnSnOF6 are Mn +4, Sn +4, O -2 and F -1.

The phonons here are calculated in the learned interatomic potential that was used for the structure search.

A neutron that creates a phonon loses that phonon's energy, so the scattering at each momentum transfer Q maps the spectrum. For one mode of angular frequency ω and eigenvector e, the strength is |Σ b·exp(−Q·U·Q/2)·(Q·e)/√m|²·(n + 1)·ħ/(2ω). Σ runs over the primitive cell's N atoms, b is the natural element's coherent scattering length in pymatgen's table, U the atom's mean square displacement, m its mass and n the mode's occupation. The dynamical matrix is taken at Q with the atoms' positions in its phases, so e already holds the phase factor through which the atoms interfere. S(Q, E) is the sum of the strengths in an energy bin, averaged over the directions of Q, and divided by N and by the bin's width. Modes under 0.1 THz are left out.

## Polymorph S3

The phonons are the learned potential's, from a supercell of 3384 atoms. In each of 40 shells of Q, 0.25 1/Å thick, 100 vectors were drawn at random. The table gives S(Q, E) in thousandths of fm² per meV and atom, averaged over ranges of Q in 1/Å. Empty rows are skipped. Below the optical modes the scattering comes from few of the vectors, and is the least sure. Warming fills the low modes, but its thermal factor also weakens every one-phonon line, so the warm spectrum can lie under the cold one at high energies.

| Energy (meV) | 20 K, Q 0 to 2 | 20 K, Q 2 to 4 | 20 K, Q 4 to 6 | 20 K, Q 6 to 8 | 20 K, Q 8 to 10 | 300 K, Q 2 to 10 |
| --- | --- | --- | --- | --- | --- | --- |
| 0.0 to 2.6 | 0.4 | 3.3 | 4.5 | 19.5 | 48.7 | 69.0 |
| 2.6 to 5.2 | 0.7 | 23.9 | 51.7 | 83.1 | 130.3 | 191.9 |
| 5.2 to 7.8 | 1.7 | 32.4 | 80.8 | 141.0 | 188.0 | 216.9 |
| 7.8 to 10.3 | 5.6 | 68.8 | 183.0 | 323.8 | 383.0 | 332.0 |
| 10.3 to 12.9 | 6.0 | 56.4 | 155.3 | 268.0 | 310.7 | 223.8 |
| 12.9 to 15.5 | 3.5 | 37.4 | 98.9 | 166.2 | 218.9 | 138.2 |
| 15.5 to 18.1 | 4.1 | 45.0 | 113.2 | 191.4 | 248.6 | 132.8 |
| 18.1 to 20.7 | 3.7 | 31.0 | 80.0 | 129.1 | 174.1 | 85.6 |
| 20.7 to 23.3 | 5.4 | 32.5 | 86.0 | 149.2 | 205.3 | 96.0 |
| 23.3 to 25.8 | 4.1 | 24.6 | 64.5 | 109.3 | 146.4 | 68.6 |
| 25.8 to 28.4 | 3.2 | 16.5 | 38.5 | 69.4 | 103.2 | 41.4 |
| 28.4 to 31.0 | 4.1 | 18.1 | 46.9 | 85.0 | 114.9 | 45.5 |
| 31.0 to 33.6 | 3.5 | 16.6 | 38.3 | 66.4 | 99.3 | 37.9 |
| 33.6 to 36.2 | 2.6 | 13.0 | 27.9 | 50.3 | 67.8 | 27.8 |
| 36.2 to 38.8 | 1.8 | 8.1 | 18.7 | 36.3 | 48.6 | 19.1 |
| 38.8 to 41.3 | 0.6 | 3.9 | 7.4 | 16.6 | 24.4 | 8.9 |
| 56.9 to 59.4 | 0.0 | 2.2 | 4.9 | 9.3 | 13.9 | 4.9 |
| 59.4 to 62.0 | 0.2 | 5.0 | 13.6 | 22.9 | 32.8 | 12.2 |
| 62.0 to 64.6 | 0.3 | 4.8 | 13.1 | 22.5 | 33.8 | 12.0 |
| 64.6 to 67.2 | 0.2 | 1.6 | 4.6 | 8.0 | 11.2 | 4.1 |
| 67.2 to 69.8 | 0.2 | 1.9 | 5.3 | 8.6 | 12.7 | 4.6 |
| 69.8 to 72.4 | 1.4 | 7.7 | 20.4 | 33.3 | 53.3 | 18.3 |
| 72.4 to 74.9 | 0.5 | 1.9 | 5.6 | 8.3 | 14.9 | 4.8 |
| 74.9 to 77.5 | 0.4 | 1.6 | 3.6 | 6.9 | 10.6 | 3.6 |
| 77.5 to 80.1 | 1.8 | 6.2 | 16.5 | 28.2 | 44.9 | 14.9 |
| 80.1 to 82.7 | 0.8 | 2.8 | 6.6 | 11.5 | 17.2 | 5.8 |
| 196.4 to 199.0 | 0.2 | 2.2 | 3.1 | 4.4 | 9.2 | 1.4 |

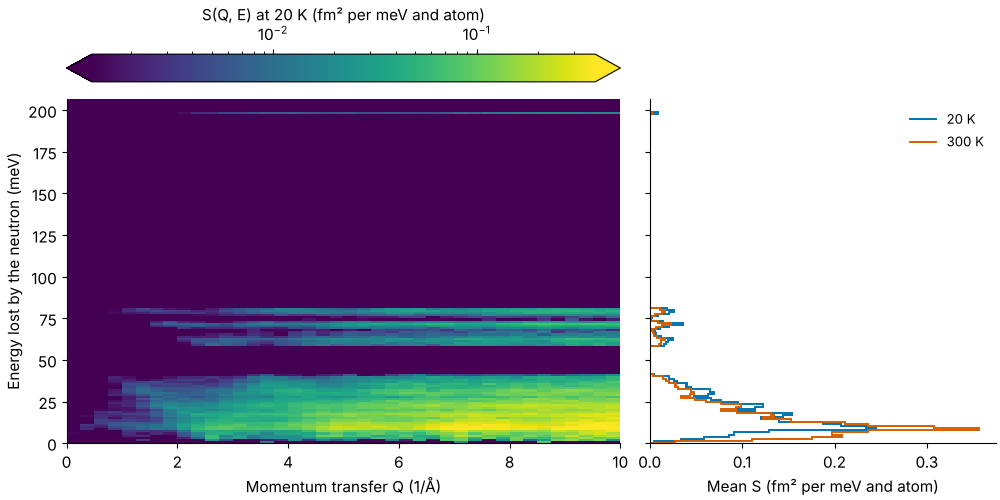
The coherent one-phonon scattering by a powder of S3 at 20 K (left, on a logarithmic scale), and its mean over Q from 2 to 10 1/Å at two temperatures (right). The speckle comes from sampling 100 vectors in each shell of Q.

These are the peaks of the mean spectrum at 20 K. A peak is a bin, 1.29 meV wide, that stands over three combined standard errors above the dip between it and any higher one. The search starts after the first bin that lies wholly above 0.1 THz, and at most the ten highest are listed.

| Energy (meV) | THz | S (fm² per meV and atom) | Standard error of S over ten batches of directions |
| --- | --- | --- | --- |
| 8.4 | 2.03 | 0.2450 | ±0.0049 |
| 17.4 | 4.22 | 0.1545 | ±0.0033 |
| 22.6 | 5.47 | 0.1222 | ±0.0019 |
| 30.4 | 7.34 | 0.0692 | ±0.0018 |
| 62.7 | 15.15 | 0.0254 | ±0.0006 |
| 71.7 | 17.34 | 0.0363 | ±0.0008 |
| 79.5 | 19.22 | 0.0268 | ±0.0007 |
| 198.3 | 47.96 | 0.0094 | ±0.0002 |

## Limits

As a test, six supercells were drawn from the harmonic phonons' own distribution of displacements, with zero-point motion. This is the rms force that the harmonic constants miss in them, as a share of the whole, at the first of 100, 300 and 600 K where it passes 40%. The test's supercell is smaller than the phonons', and has harmonic constants of its own. A large share need not shift an element's mean frequency much.

| T (K) | All atoms of S3 | O | F | Mn | Sn |
| --- | --- | --- | --- | --- | --- |
| 100 | 48% | 64% | 19% | 24% | 21% |

The bars cover the sampling alone. Incoherent scattering, absorption, scattering by several phonons and the modes' widths are left out, as is which Q and E an instrument can reach. For these phonons DFT's structure of S3 was relaxed afresh in the learned potential, which changed it by 1.4% in volume and up to 0.35 Å in an atom's place. The phonons are those of the result, which can differ from the search's structure too. In S3 48% of the rms force at 100 K isn't harmonic, so its values at that temperature and above are rough. No separate long-range electric term is added to the phonons, so the splitting of longitudinal from transverse optical modes is missing at Γ and rough near it. The potential has no spins, and magnetic scattering is left out.
